# Infrared spectrum and reflectivity: KV12Ag2Au9O36, polymorph S420

The nominal charges in KV12Ag2Au9O36 are K +1, V +5, Ag +1, Au +1 and O -2.

## The lines

A vibration absorbs infrared light if it moves charge. Its dipole p is the sum over the atoms of the Born charge times the mass-weighted eigenvector over the root of the mass. The modes are from r²SCAN+rVV10 and the Born charges from r²SCAN, both in our DFT code. A line's strength, averaged over directions, is 974.88 |p|² in km/mol of cells, with p in e/√amu. For the strongest, at 668 cm⁻¹ (A), that is 974.88 × 15.45098 = 15062.8 km/mol, and the cell holds one formula unit.

| cm⁻¹ | µm | Symmetry | Strength (km/mol per formula unit) | Share of all (%) | Share along x, y, z (%) | Kinetic energy and motion |
| --- | --- | --- | --- | --- | --- | --- |
| 19.2 | 521.9 | A | 5.49 | 0.0 | 10 38 52 | Ag 45%, Au 40% |
| 26.6 | 375.9 | A | 0.155 | 0.0 | 57 24 19 | Au 62%, O 20% |
| 32.3 | 309.3 | A | 8.40 | 0.0 | 1 55 44 | Au 47%, Ag 33% |
| 33.4 | 299.7 | A | 2.75 | 0.0 | 25 20 55 | Au 53%, Ag 18%, O 16% |
| 35.5 | 281.9 | A | 0.395 | 0.0 | 12 82 5 | Au 66%, O 19% |
| 38.5 | 259.5 | A | 11.3 | 0.0 | 3 46 51 | Au 65%, Ag 18% |
| 41.0 | 244.0 | A | 1.37 | 0.0 | 1 55 44 | Au 67%, O 17% |
| 42.7 | 234.3 | A | 0.556 | 0.0 | 7 8 85 | Au 74% |
| 46.4 | 215.5 | A | 0.702 | 0.0 | 0 86 14 | Au 84% |
| 48.7 | 205.5 | A | 9.38 | 0.0 | 0 21 79 | Au 58%, Ag 17% |
| 50.4 | 198.4 | A | 2.23 | 0.0 | 10 87 3 | Au 43%, Ag 22%, O 20% |
| 52.0 | 192.4 | A | 0.500 | 0.0 | 5 94 2 | Au 69% |
| 54.8 | 182.5 | A | 4.80 | 0.0 | 9 82 9 | Au 41%, O 23%, Ag 22% |
| 56.9 | 175.8 | A | 4.15 | 0.0 | 26 24 50 | Au 45%, O 21%, Ag 20% |
| 59.4 | 168.3 | A | 1.59 | 0.0 | 0 62 38 | Au 52%, O 18% |
| 59.9 | 166.8 | A | 1.70 | 0.0 | 2 70 28 | Au 41%, O 31%, V 19% |
| 61.1 | 163.6 | A | 2.81 | 0.0 | 30 65 5 | Au 52%, O 21%, Ag 15% |
| 63.2 | 158.3 | A | 0.989 | 0.0 | 2 61 37 | Au 47%, O 24%, Ag 16% |
| 65.0 | 153.9 | A | 6.96 | 0.0 | 27 20 53 | Au 32%, O 28%, V 23% |
| 65.5 | 152.7 | A | 1.91 | 0.0 | 38 42 20 | Au 52%, O 29% |
| 68.3 | 146.5 | A | 0.147 | 0.0 | 71 9 20 | Au 65%, O 18% |
| 70.4 | 142.1 | A | 0.838 | 0.0 | 16 0 83 | Au 56%, O 23%, V 15% |
| 72.0 | 138.9 | A | 3.01 | 0.0 | 26 62 12 | Au 55%, O 19%, V 18% |
| 73.5 | 136.1 | A | 11.3 | 0.0 | 0 47 53 | Au 69%, O 15% |
| 75.4 | 132.6 | A | 2.68 | 0.0 | 2 95 3 | Au 58%, O 20% |
| 78.8 | 126.9 | A | 0.814 | 0.0 | 9 21 71 | Au 80% |
| 80.5 | 124.3 | A | 3.96 | 0.0 | 1 3 96 | Au 73% |
| 82.9 | 120.7 | A | 4.67 | 0.0 | 12 74 14 | O 31%, Au 26%, V 24% |
| 84.0 | 119.0 | A | 3.98 | 0.0 | 12 78 10 | Au 56%, O 23% |
| 86.6 | 115.4 | A | 3.00 | 0.0 | 15 40 45 | Au 47%, O 30% |
| 88.4 | 113.1 | A | 2.00 | 0.0 | 0 35 65 | Au 71%, O 15% |
| 90.1 | 110.9 | A | 4.49 | 0.0 | 35 33 32 | Au 61%, O 16% |
| 90.2 | 110.9 | A | 2.18 | 0.0 | 0 32 67 | Au 34%, O 23%, V 19% |
| 90.9 | 110.0 | A | 7.82 | 0.0 | 4 12 84 | Au 35%, O 32%, V 20% |
| 94.0 | 106.4 | A | 0.108 | 0.0 | 19 73 8 | O 41%, V 32%, Au 25% |
| 96.4 | 103.8 | A | 15.4 | 0.0 | 41 33 25 | O 32%, Au 31%, K 19% |
| 97.6 | 102.5 | A | 1.95 | 0.0 | 51 8 41 | O 52%, V 21%, Au 19% |
| 101.0 | 99.0 | A | 11.7 | 0.0 | 0 18 82 | O 31%, Au 20%, Ag 19% |
| 104.5 | 95.7 | A | 0.945 | 0.0 | 11 41 49 | O 43%, Au 31%, V 16% |
| 106.5 | 93.9 | A | 3.87 | 0.0 | 4 6 90 | Au 33%, Ag 23%, O 20% |
| 108.5 | 92.1 | A | 1.74 | 0.0 | 93 0 7 | O 59%, V 16% |
| 109.1 | 91.7 | A | 4.04 | 0.0 | 16 52 33 | O 42%, Au 27% |
| 112.6 | 88.8 | A | 8.06 | 0.0 | 89 11 0 | O 48%, V 26%, Au 16% |
| 115.8 | 86.4 | A | 10.6 | 0.0 | 71 18 11 | O 43%, V 28%, Au 26% |
| 120.7 | 82.8 | A | 4.86 | 0.0 | 2 38 60 | O 57%, V 21%, Au 15% |
| 123.8 | 80.7 | A | 14.5 | 0.0 | 54 34 12 | O 52%, V 20%, Ag 15% |
| 124.4 | 80.4 | A | 15.7 | 0.0 | 69 11 19 | O 47%, V 23%, Au 17% |
| 126.3 | 79.2 | A | 5.55 | 0.0 | 44 55 1 | O 49%, V 29%, Au 17% |
| 128.0 | 78.1 | A | 17.3 | 0.0 | 86 0 14 | O 44%, V 25%, Au 16% |
| 130.2 | 76.8 | A | 12.4 | 0.0 | 79 1 20 | O 50%, V 29% |
| 137.4 | 72.8 | A | 22.1 | 0.0 | 28 59 13 | O 49%, V 32% |
| 140.2 | 71.3 | A | 4.99 | 0.0 | 95 2 3 | O 66%, V 17% |
| 148.1 | 67.5 | A | 43.6 | 0.1 | 0 99 0 | O 66% |
| 149.1 | 67.1 | A | 71.7 | 0.1 | 2 10 88 | O 66% |
| 152.8 | 65.4 | A | 36.0 | 0.1 | 0 46 53 | O 68%, V 20% |
| 154.5 | 64.7 | A | 3.52 | 0.0 | 69 19 12 | O 61%, V 20% |
| 158.8 | 63.0 | A | 5.79 | 0.0 | 0 0 100 | O 67%, V 23% |
| 159.6 | 62.7 | A | 9.28 | 0.0 | 1 68 30 | O 68%, V 21% |
| 166.0 | 60.2 | A | 5.69 | 0.0 | 0 97 2 | O 70%, V 20% |
| 168.6 | 59.3 | A | 19.5 | 0.0 | 11 24 65 | O 67%, V 18% |
| 169.4 | 59.0 | A | 4.88 | 0.0 | 29 12 59 | O 67%, V 24% |
| 173.0 | 57.8 | A | 19.4 | 0.0 | 1 72 27 | O 70%, V 15% |
| 175.9 | 56.8 | A | 1.93 | 0.0 | 4 94 2 | O 66%, V 27% |
| 179.6 | 55.7 | A | 5.33 | 0.0 | 44 50 6 | O 61%, V 18%, K 15% |
| 181.7 | 55.0 | A | 16.9 | 0.0 | 21 25 54 | O 63%, V 20% |
| 187.9 | 53.2 | A | 9.96 | 0.0 | 0 55 45 | O 82% |
| 189.1 | 52.9 | A | 5.44 | 0.0 | 3 30 68 | O 84% |
| 192.9 | 51.8 | A | 1.30 | 0.0 | 1 5 94 | O 77%, V 20% |
| 195.1 | 51.3 | A | 15.1 | 0.0 | 5 3 91 | O 73%, V 21% |
| 203.3 | 49.2 | A | 0.223 | 0.0 | 22 0 78 | O 68%, V 27% |
| 203.7 | 49.1 | A | 8.70 | 0.0 | 1 36 63 | O 78%, V 15% |
| 207.3 | 48.3 | A | 11.6 | 0.0 | 21 41 38 | O 82%, V 15% |
| 211.2 | 47.4 | A | 1.43 | 0.0 | 36 1 63 | O 61%, V 32% |
| 219.8 | 45.5 | A | 10.9 | 0.0 | 12 84 4 | O 76%, V 19% |
| 223.1 | 44.8 | A | 16.2 | 0.0 | 1 80 19 | O 77%, V 17% |
| 228.4 | 43.8 | A | 6.21 | 0.0 | 10 64 25 | O 81%, V 17% |
| 232.5 | 43.0 | A | 5.58 | 0.0 | 90 7 3 | O 72%, V 24% |
| 235.8 | 42.4 | A | 10.5 | 0.0 | 1 15 85 | O 74%, V 24% |
| 239.7 | 41.7 | A | 1.44 | 0.0 | 89 0 11 | O 78%, V 18% |
| 241.0 | 41.5 | A | 15.9 | 0.0 | 2 89 9 | O 81% |
| 242.8 | 41.2 | A | 14.9 | 0.0 | 11 1 88 | O 81%, V 15% |
| 246.9 | 40.5 | A | 8.73 | 0.0 | 12 12 76 | O 79%, V 16% |
| 250.9 | 39.9 | A | 22.0 | 0.0 | 10 21 69 | O 78%, V 19% |
| 251.5 | 39.8 | A | 22.5 | 0.0 | 42 22 35 | O 83% |
| 253.0 | 39.5 | A | 3.21 | 0.0 | 24 53 23 | O 73%, V 23% |
| 255.3 | 39.2 | A | 5.13 | 0.0 | 0 35 65 | O 60%, V 30% |
| 259.2 | 38.6 | A | 15.1 | 0.0 | 41 30 29 | O 83% |
| 265.2 | 37.7 | A | 1.06 | 0.0 | 8 90 2 | O 71%, V 20% |
| 268.7 | 37.2 | A | 99.2 | 0.2 | 14 35 51 | O 86% |
| 276.4 | 36.2 | A | 79.2 | 0.1 | 1 34 65 | O 85% |
| 277.0 | 36.1 | A | 2.97 | 0.0 | 33 64 3 | O 77%, V 19% |
| 280.4 | 35.7 | A | 113 | 0.2 | 0 95 5 | O 79%, V 17% |
| 284.0 | 35.2 | A | 25.9 | 0.0 | 16 44 39 | O 73%, V 22% |
| 285.1 | 35.1 | A | 36.5 | 0.1 | 23 3 74 | O 79% |
| 289.3 | 34.6 | A | 299 | 0.5 | 1 62 37 | O 74%, V 21% |
| 290.2 | 34.5 | A | 62.1 | 0.1 | 2 37 60 | O 83% |
| 293.3 | 34.1 | A | 105 | 0.2 | 1 31 68 | O 76%, V 20% |
| 296.0 | 33.8 | A | 55.9 | 0.1 | 0 15 85 | O 67%, V 24% |
| 296.9 | 33.7 | A | 31.8 | 0.1 | 3 19 78 | O 79%, V 17% |
| 301.7 | 33.1 | A | 113 | 0.2 | 7 41 52 | O 85% |
| 302.2 | 33.1 | A | 40.3 | 0.1 | 7 44 49 | O 76%, V 18% |
| 310.1 | 32.3 | A | 2.25 | 0.0 | 94 0 6 | O 83%, V 15% |
| 311.6 | 32.1 | A | 6.25 | 0.0 | 40 1 60 | O 71%, V 24% |
| 317.9 | 31.5 | A | 4.32 | 0.0 | 58 39 4 | O 81%, V 17% |
| 318.8 | 31.4 | A | 2.72 | 0.0 | 89 11 0 | O 82%, V 17% |
| 320.7 | 31.2 | A | 1.49 | 0.0 | 2 87 11 | O 73%, V 23% |
| 324.0 | 30.9 | A | 0.279 | 0.0 | 6 0 93 | O 82%, V 17% |
| 327.3 | 30.6 | A | 0.390 | 0.0 | 56 20 24 | O 64%, V 31% |
| 327.5 | 30.5 | A | 93.8 | 0.2 | 100 0 0 | O 74%, V 24% |
| 330.4 | 30.3 | A | 61.4 | 0.1 | 98 0 2 | O 79%, V 19% |
| 331.9 | 30.1 | A | 49.1 | 0.1 | 44 11 45 | O 81%, V 16% |
| 333.9 | 29.9 | A | 83.7 | 0.1 | 90 7 3 | O 79%, V 19% |
| 336.4 | 29.7 | A | 118 | 0.2 | 91 4 6 | O 77%, V 22% |
| 338.8 | 29.5 | A | 73.3 | 0.1 | 79 17 4 | O 74%, V 24% |
| 339.7 | 29.4 | A | 72.6 | 0.1 | 95 0 5 | O 81%, V 18% |
| 343.5 | 29.1 | A | 8.43 | 0.0 | 84 5 11 | O 80%, V 18% |
| 356.4 | 28.1 | A | 58.5 | 0.1 | 100 0 0 | O 61%, V 30% |
| 362.1 | 27.6 | A | 5.97 | 0.0 | 28 35 36 | O 55%, V 35% |
| 369.1 | 27.1 | A | 4.19 | 0.0 | 2 32 66 | O 49%, V 38% |
| 443.1 | 22.6 | A | 8.21 | 0.0 | 42 53 4 | O 78%, V 20% |
| 464.9 | 21.5 | A | 6.53 | 0.0 | 2 67 30 | O 77%, V 20% |
| 473.9 | 21.1 | A | 3.80 | 0.0 | 1 81 18 | O 75%, V 22% |
| 477.5 | 20.9 | A | 33.6 | 0.1 | 5 35 60 | O 81%, V 17% |
| 486.6 | 20.6 | A | 0.141 | 0.0 | 40 9 52 | O 80%, V 18% |
| 494.1 | 20.2 | A | 23.2 | 0.0 | 37 58 4 | O 70%, V 26% |
| 497.5 | 20.1 | A | 34.4 | 0.1 | 100 0 0 | O 85%, V 15% |
| 500.9 | 20.0 | A | 144 | 0.2 | 66 24 9 | O 86% |
| 508.9 | 19.7 | A | 38.2 | 0.1 | 0 19 81 | O 67%, V 27% |
| 518.0 | 19.3 | A | 48.4 | 0.1 | 1 66 33 | O 66%, V 29% |
| 532.7 | 18.8 | A | 21.2 | 0.0 | 7 19 73 | O 65%, V 32% |
| 537.4 | 18.6 | A | 47.5 | 0.1 | 3 4 93 | O 61%, V 35% |
| 539.7 | 18.5 | A | 95.8 | 0.2 | 3 58 39 | O 59%, V 40% |
| 543.1 | 18.4 | A | 213 | 0.4 | 1 78 21 | O 73%, V 22% |
| 545.8 | 18.3 | A | 123 | 0.2 | 0 96 4 | O 55%, V 43% |
| 546.9 | 18.3 | A | 45.5 | 0.1 | 0 15 85 | O 63%, V 34% |
| 547.6 | 18.3 | A | 40.2 | 0.1 | 1 30 69 | O 55%, V 43% |
| 550.3 | 18.2 | A | 37.0 | 0.1 | 7 61 31 | O 66%, V 29% |
| 550.8 | 18.2 | A | 169 | 0.3 | 0 1 99 | O 52%, V 46% |
| 555.8 | 18.0 | A | 69.1 | 0.1 | 2 0 98 | O 54%, V 44% |
| 559.4 | 17.9 | A | 23.2 | 0.0 | 0 85 15 | V 54%, O 45% |
| 563.3 | 17.8 | A | 13.0 | 0.0 | 6 68 26 | V 60%, O 39% |
| 667.6 | 15.0 | A | 15063 | 26.0 | 0 48 52 | O 80%, V 20%; stretches V–O |
| 669.6 | 14.9 | A | 8533 | 14.7 | 0 49 51 | O 79%, V 21%; stretches V–O |
| 725.4 | 13.8 | A | 38.0 | 0.1 | 30 11 59 | O 78%, V 22%; stretches V–O |
| 733.7 | 13.6 | A | 1020 | 1.8 | 5 31 64 | O 79%, V 21%; stretches V–O |
| 754.5 | 13.3 | A | 184 | 0.3 | 39 59 2 | O 76%, V 24%; stretches V–O |
| 759.2 | 13.2 | A | 66.0 | 0.1 | 7 77 16 | O 76%, V 24%; stretches V–O |
| 775.8 | 12.9 | A | 70.3 | 0.1 | 17 44 39 | O 73%, V 27%; stretches V–O |
| 786.5 | 12.7 | A | 1311 | 2.3 | 92 3 5 | O 75%, V 25%; stretches V–O |
| 803.5 | 12.4 | A | 1044 | 1.8 | 76 8 16 | O 74%, V 26%; stretches V–O |
| 810.6 | 12.3 | A | 4990 | 8.6 | 98 1 1 | O 74%, V 26%; stretches V–O |
| 813.6 | 12.3 | A | 250 | 0.4 | 87 2 11 | O 77%, V 23%; stretches V–O |
| 817.1 | 12.2 | A | 3408 | 5.9 | 89 6 5 | O 74%, V 26%; stretches V–O |
| 833.8 | 12.0 | A | 1340 | 2.3 | 83 4 13 | O 74%, V 26%; stretches V–O |
| 840.1 | 11.9 | A | 214 | 0.4 | 10 43 47 | O 75%, V 25%; stretches V–O |
| 845.0 | 11.8 | A | 2170 | 3.8 | 24 37 39 | O 76%, V 24%; stretches V–O |
| 849.0 | 11.8 | A | 818 | 1.4 | 1 54 45 | O 78%, V 22%; stretches V–O |
| 859.8 | 11.6 | A | 163 | 0.3 | 2 50 49 | O 82%, V 18%; stretches V–O |
| 867.9 | 11.5 | A | 756 | 1.3 | 1 56 44 | O 79%, V 21%; stretches V–O |
| 873.7 | 11.4 | A | 77.4 | 0.1 | 5 89 7 | O 80%, V 20%; stretches V–O |
| 876.6 | 11.4 | A | 632 | 1.1 | 0 79 21 | O 80%, V 20%; stretches V–O |
| 885.7 | 11.3 | A | 453 | 0.8 | 86 2 12 | O 81%, V 19%; stretches V–O |
| 894.2 | 11.2 | A | 479 | 0.8 | 17 67 15 | O 79%, V 21%; stretches V–O |
| 915.7 | 10.9 | A | 220 | 0.4 | 8 60 31 | O 88%; stretches V–O |
| 924.3 | 10.8 | A | 384 | 0.7 | 99 1 0 | O 84%, V 16%; stretches V–O |
| 944.0 | 10.6 | A | 2125 | 3.7 | 0 46 53 | O 74%, V 26%; stretches V–O |
| 960.5 | 10.4 | A | 354 | 0.6 | 99 1 0 | O 76%, V 24%; stretches V–O |
| 978.6 | 10.2 | A | 151 | 0.3 | 3 48 48 | O 88%; stretches V–O |
| 983.8 | 10.2 | A | 1167 | 2.0 | 3 55 42 | O 86%; stretches V–O |
| 988.0 | 10.1 | A | 48.1 | 0.1 | 32 48 19 | O 85%; stretches V–O |
| 990.7 | 10.1 | A | 185 | 0.3 | 69 17 14 | O 84%, V 16%; stretches V–O |
| 994.2 | 10.1 | A | 165 | 0.3 | 31 33 36 | O 81%, V 19%; stretches V–O |
| 996.5 | 10.0 | A | 62.4 | 0.1 | 8 40 52 | O 84%, V 16%; stretches V–O |
| 1003.7 | 10.0 | A | 5744 | 9.9 | 0 55 45 | O 81%, V 19%; stretches V–O |
| 1009.7 | 9.9 | A | 218 | 0.4 | 67 12 21 | O 80%, V 20%; stretches V–O |
| 1012.4 | 9.9 | A | 161 | 0.3 | 0 27 73 | O 80%, V 20%; stretches V–O |
| 1026.8 | 9.7 | A | 125 | 0.2 | 0 0 99 | O 79%, V 21%; stretches V–O |

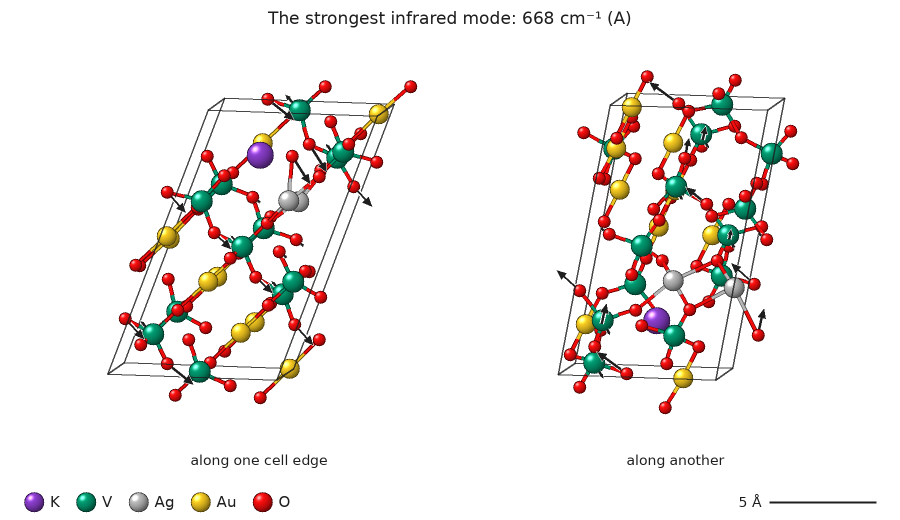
The strongest infrared mode of polymorph S420 of KV12Ag2Au9O36, at 668 cm⁻¹ (A). Its kinetic energy and motion: O 80%, V 20%; stretches V–O. The arrows give the atoms' displacements, much enlarged and seen along two edges of the cell. Those under 15% of the largest are left out.

## The spectrum

A line's oscillator tensor is S(αβ) = 4π(e²/4πε₀) p(α) p(β)/V, with e²/4πε₀ = 14.400 eV Å and V = 916.15 Å³, times 521.47² to put it in cm⁻². With ε∞, from the permittivity's run, in the last row:

| cm⁻¹ | S xx | yy | zz | yz | xz | xy |
| --- | --- | --- | --- | --- | --- | --- |
| 19.2 | 31 | 114 | 158 | -134 | -70 | 59 |
| 26.6 | 5 | 2 | 2 | -2 | 3 | -3 |
| 32.3 | 5 | 254 | 203 | -227 | 32 | -36 |
| 33.4 | 38 | 31 | 83 | -51 | -56 | 34 |
| 35.5 | 3 | 18 | 1 | 5 | 2 | 7 |
| 38.5 | 18 | 287 | 316 | -301 | -75 | 72 |
| 41.0 | 1 | 42 | 33 | -37 | 5 | -5 |
| 42.7 | 2 | 3 | 26 | 8 | 7 | 2 |
| 46.4 | 0 | 33 | 5 | -13 | -1 | 2 |
| 48.7 | 1 | 109 | 407 | -210 | 18 | -9 |
| 50.4 | 12 | 107 | 4 | -21 | 7 | -36 |
| 52.0 | 1 | 26 | 0 | 3 | 1 | 6 |
| 54.8 | 23 | 217 | 24 | 73 | 24 | 71 |
| 56.9 | 60 | 55 | 114 | -79 | -83 | 57 |
| 59.4 | 0 | 54 | 33 | 42 | -1 | -1 |
| 59.9 | 2 | 66 | 26 | 42 | 6 | 10 |
| 61.1 | 46 | 101 | 7 | -28 | 19 | -68 |
| 63.2 | 1 | 33 | 20 | 26 | -4 | -5 |
| 65.0 | 102 | 76 | 205 | -125 | 145 | -88 |
| 65.5 | 40 | 44 | 21 | 31 | -29 | -42 |
| 68.3 | 6 | 1 | 2 | -1 | 3 | -2 |
| 70.4 | 8 | 0 | 38 | -3 | 17 | -1 |
| 72.0 | 44 | 102 | 20 | -45 | 30 | -67 |
| 73.5 | 0 | 292 | 328 | -310 | -4 | 4 |
| 75.4 | 2 | 140 | 5 | -26 | -3 | 19 |
| 78.8 | 4 | 9 | 32 | -17 | -11 | 6 |
| 80.5 | 3 | 5 | 210 | -34 | -25 | 4 |
| 82.9 | 30 | 190 | 37 | 84 | 33 | 76 |
| 84.0 | 27 | 171 | 21 | -60 | -24 | 68 |
| 86.6 | 24 | 66 | 75 | -70 | -43 | 40 |
| 88.4 | 0 | 39 | 71 | -52 | 1 | -1 |
| 90.1 | 88 | 82 | 78 | -80 | 83 | -85 |
| 90.2 | 0 | 39 | 81 | -56 | -5 | 3 |
| 90.9 | 16 | 53 | 362 | 139 | 76 | 29 |
| 94.0 | 1 | 4 | 0 | 1 | -1 | -2 |
| 96.4 | 350 | 282 | 214 | -246 | -274 | 314 |
| 97.6 | 55 | 8 | 44 | -19 | -49 | 21 |
| 101.0 | 1 | 118 | 527 | -249 | -22 | 10 |
| 104.5 | 5 | 21 | 25 | -23 | 12 | -11 |
| 106.5 | 9 | 14 | 191 | -51 | 40 | -11 |
| 108.5 | 89 | 0 | 7 | 1 | -24 | -4 |
| 109.1 | 35 | 115 | 73 | -92 | -50 | 63 |
| 112.6 | 396 | 47 | 1 | -7 | 20 | -136 |
| 115.8 | 415 | 105 | 64 | 82 | -163 | -208 |
| 120.7 | 5 | 102 | 160 | 128 | 29 | 24 |
| 123.8 | 429 | 276 | 95 | 162 | 202 | 344 |
| 124.4 | 600 | 99 | 165 | 128 | 315 | 244 |
| 126.3 | 133 | 169 | 3 | 24 | -21 | -150 |
| 128.0 | 817 | 0 | 135 | -3 | 332 | -7 |
| 130.2 | 536 | 6 | 140 | -29 | -273 | 57 |
| 137.4 | 341 | 715 | 163 | 342 | -236 | -494 |
| 140.2 | 260 | 6 | 9 | 7 | -48 | -40 |
| 148.1 | 4 | 2389 | 9 | 144 | 6 | 92 |
| 149.1 | 69 | 409 | 3475 | -1192 | 491 | -168 |
| 152.8 | 5 | 918 | 1060 | -986 | 73 | -68 |
| 154.5 | 133 | 37 | 24 | 30 | -57 | -70 |
| 158.8 | 0 | 1 | 318 | 16 | 10 | 1 |
| 159.6 | 7 | 348 | 156 | -233 | -34 | 50 |
| 166.0 | 0 | 305 | 8 | -49 | 1 | -8 |
| 168.6 | 118 | 255 | 702 | 423 | -287 | -173 |
| 169.4 | 79 | 32 | 158 | -71 | -112 | 50 |
| 173.0 | 10 | 766 | 293 | 473 | 54 | 88 |
| 175.9 | 4 | 100 | 3 | 16 | -3 | -19 |
| 179.6 | 128 | 148 | 18 | -51 | 47 | -138 |
| 181.7 | 195 | 235 | 501 | 344 | 313 | 214 |
| 187.9 | 1 | 303 | 245 | 272 | -16 | -18 |
| 189.1 | 8 | 89 | 204 | 134 | -39 | -26 |
| 192.9 | 1 | 3 | 68 | 15 | 8 | 2 |
| 195.1 | 44 | 29 | 757 | 147 | -183 | -36 |
| 203.3 | 3 | 0 | 10 | 0 | 5 | 0 |
| 203.7 | 6 | 173 | 300 | 228 | 43 | 33 |
| 207.3 | 133 | 265 | 241 | -253 | -179 | 187 |
| 211.2 | 28 | 1 | 50 | -7 | 37 | -5 |
| 219.8 | 70 | 501 | 27 | -116 | 43 | -187 |
| 223.1 | 10 | 714 | 167 | 345 | 41 | 86 |
| 228.4 | 35 | 220 | 86 | -138 | -55 | 88 |
| 232.5 | 276 | 21 | 11 | 15 | -54 | -76 |
| 235.8 | 3 | 85 | 492 | -204 | 41 | -17 |
| 239.7 | 71 | 0 | 9 | -1 | -25 | 2 |
| 241.0 | 20 | 777 | 77 | 244 | -39 | -124 |
| 242.8 | 88 | 9 | 724 | 81 | -253 | -28 |
| 246.9 | 58 | 59 | 363 | -147 | 146 | -59 |
| 250.9 | 127 | 254 | 832 | -460 | -325 | 180 |
| 251.5 | 525 | 276 | 438 | -348 | 480 | -381 |
| 253.0 | 42 | 93 | 41 | -62 | -42 | 63 |
| 255.3 | 0 | 99 | 184 | -135 | 4 | -3 |
| 259.2 | 343 | 247 | 244 | -246 | 290 | -291 |
| 265.2 | 5 | 52 | 1 | -8 | -2 | 16 |
| 268.7 | 752 | 1902 | 2810 | -2312 | -1453 | 1196 |
| 276.4 | 47 | 1498 | 2816 | -2054 | 362 | -264 |
| 277.0 | 54 | 105 | 4 | -22 | 15 | -75 |
| 280.4 | 2 | 5896 | 334 | -1404 | -23 | 96 |
| 284.0 | 231 | 634 | 561 | -596 | 360 | -382 |
| 285.1 | 457 | 56 | 1495 | -289 | -827 | 160 |
| 289.3 | 102 | 10216 | 6137 | -7918 | -792 | 1022 |
| 290.2 | 84 | 1282 | 2056 | -1624 | 414 | -327 |
| 293.3 | 48 | 1820 | 3914 | -2669 | 432 | -295 |
| 296.0 | 3 | 459 | 2616 | -1096 | 86 | -36 |
| 296.9 | 51 | 340 | 1362 | -681 | -263 | 132 |
| 301.7 | 437 | 2577 | 3208 | -2875 | -1184 | 1061 |
| 302.2 | 148 | 986 | 1084 | -1034 | -400 | 382 |
| 310.1 | 116 | 0 | 8 | 2 | 30 | 6 |
| 311.6 | 137 | 2 | 205 | -21 | 168 | -17 |
| 317.9 | 137 | 92 | 9 | -28 | 35 | -112 |
| 318.8 | 133 | 16 | 1 | 3 | -9 | -46 |
| 320.7 | 2 | 71 | 9 | -25 | 4 | -12 |
| 324.0 | 1 | 0 | 14 | 1 | 4 | 0 |
| 327.3 | 12 | 4 | 5 | -5 | 8 | -7 |
| 327.5 | 5145 | 22 | 3 | 9 | -133 | -336 |
| 330.4 | 3321 | 5 | 59 | -17 | -444 | 126 |
| 331.9 | 1204 | 289 | 1214 | -592 | 1209 | -590 |
| 333.9 | 4153 | 324 | 133 | -208 | -743 | 1159 |
| 336.4 | 5926 | 240 | 362 | -295 | 1464 | -1193 |
| 338.8 | 3206 | 686 | 145 | -315 | 681 | -1483 |
| 339.7 | 3784 | 5 | 209 | -31 | 889 | -132 |
| 343.5 | 392 | 22 | 51 | -33 | -141 | 92 |
| 356.4 | 3213 | 2 | 5 | -3 | 132 | -77 |
| 362.1 | 94 | 115 | 120 | -118 | 106 | -104 |
| 369.1 | 4 | 74 | 153 | -107 | 24 | -17 |
| 443.1 | 191 | 241 | 20 | -70 | 62 | -215 |
| 464.9 | 8 | 243 | 109 | 163 | 30 | 44 |
| 473.9 | 2 | 169 | 38 | 80 | 10 | 20 |
| 477.5 | 92 | 642 | 1119 | -847 | 321 | -243 |
| 486.6 | 3 | 1 | 4 | -2 | -4 | 1 |
| 494.1 | 478 | 747 | 53 | 200 | -160 | -598 |
| 497.5 | 1892 | 1 | 2 | 1 | -62 | -44 |
| 500.9 | 5265 | 1911 | 749 | -1196 | -1985 | 3172 |
| 508.9 | 0 | 405 | 1699 | -829 | 14 | -7 |
| 518.0 | 17 | 1765 | 884 | 1249 | -123 | -174 |
| 532.7 | 87 | 228 | 856 | 441 | -272 | -140 |
| 537.4 | 70 | 109 | 2438 | 516 | 414 | 88 |
| 539.7 | 153 | 3066 | 2058 | -2512 | -562 | 685 |
| 543.1 | 67 | 9218 | 2470 | 4772 | -406 | -785 |
| 545.8 | 13 | 6470 | 278 | -1342 | 60 | -291 |
| 546.9 | 3 | 383 | 2118 | 901 | 75 | 32 |
| 547.6 | 18 | 672 | 1522 | -1011 | 167 | -111 |
| 550.3 | 146 | 1250 | 642 | -896 | -306 | 427 |
| 550.8 | 2 | 108 | 9183 | -996 | -139 | 15 |
| 555.8 | 85 | 7 | 3717 | 164 | -561 | -25 |
| 559.4 | 0 | 1088 | 189 | 453 | 2 | 5 |
| 563.3 | 43 | 489 | 186 | 302 | -89 | -145 |
| 667.6 | 205 | 397052 | 432613 | -414451 | 9420 | -9024 |
| 669.6 | 14 | 231162 | 238965 | -235031 | 1805 | -1775 |
| 725.4 | 629 | 238 | 1227 | -540 | 878 | -386 |
| 733.7 | 2825 | 17276 | 36088 | -24969 | -10096 | 6985 |
| 754.5 | 3924 | 6006 | 227 | 1166 | 943 | 4855 |
| 759.2 | 244 | 2812 | 582 | 1279 | -377 | -829 |
| 775.8 | 654 | 1706 | 1512 | 1606 | 994 | 1056 |
| 786.5 | 66280 | 2467 | 3460 | 2922 | 15144 | 12787 |
| 803.5 | 43922 | 4401 | 9197 | 6362 | 20098 | 13902 |
| 810.6 | 269336 | 3810 | 1782 | 2606 | -21911 | -32034 |
| 813.6 | 11969 | 311 | 1514 | 687 | -4256 | -1931 |
| 817.1 | 166592 | 10858 | 10301 | 10576 | -41426 | -42530 |
| 833.8 | 61358 | 3133 | 9353 | 5413 | 23955 | 13865 |
| 840.1 | 1173 | 5020 | 5599 | 5302 | -2563 | -2427 |
| 845.0 | 28597 | 43882 | 47087 | 45456 | 36695 | 35424 |
| 849.0 | 396 | 24436 | 20237 | 22238 | -2831 | -3111 |
| 859.8 | 144 | 4462 | 4359 | 4410 | 792 | 801 |
| 867.9 | 326 | 23180 | 18129 | 20500 | -2431 | -2749 |
| 873.7 | 197 | 3774 | 293 | 1052 | -240 | -862 |
| 876.6 | 163 | 27444 | 7198 | 14055 | 1082 | 2113 |
| 885.7 | 21466 | 462 | 3049 | 1187 | -8091 | -3150 |
| 894.2 | 4594 | 17729 | 4089 | 8514 | 4334 | 9024 |
| 915.7 | 1012 | 7277 | 3805 | 5262 | -1962 | -2713 |
| 924.3 | 20868 | 209 | 89 | -137 | 1366 | -2087 |
| 944.0 | 11 | 54451 | 62639 | 58402 | -832 | -776 |
| 960.5 | 19241 | 168 | 71 | -109 | -1169 | 1797 |
| 978.6 | 280 | 4024 | 4021 | 4023 | 1061 | 1061 |
| 983.8 | 2003 | 35308 | 26963 | 30855 | 7349 | 8410 |
| 988.0 | 860 | 1273 | 516 | 810 | -666 | -1046 |
| 990.7 | 7023 | 1741 | 1445 | 1586 | -3186 | -3497 |
| 994.2 | 2847 | 2954 | 3270 | 3108 | -3051 | -2900 |
| 996.5 | 271 | 1365 | 1801 | 1568 | -699 | -609 |
| 1003.7 | 5 | 172679 | 143792 | 157575 | 851 | 933 |
| 1009.7 | 8040 | 1465 | 2491 | 1910 | -4475 | -3431 |
| 1012.4 | 5 | 2387 | 6469 | 3929 | 186 | 113 |
| 1026.8 | 13 | 24 | 6863 | 403 | 294 | 17 |
| ε∞ | 4.996 | 6.051 | 5.925 | 0.365 | 0.026 | -0.039 |

Each line is a damped oscillator, which adds S/(ω₀² − ω² − iγω) to ε∞. A harmonic calculation gives no γ, so for drawing and tabulating the curves it is set to 3 cm⁻¹ plus 2% of ω₀, which is a setting and not a result. The peaks' heights rest on that, and their areas don't. With the complex index N = √ε, the reflectivity at normal incidence is |(N − 1)/(N + 1)|² and the absorption coefficient is 4πω Im N, with ω in cm⁻¹. Where a line is strong enough for its longitudinal frequency to lie well above it compared with the damping, the real part of the permittivity along its polarisation is negative over much of the range between the two, so light of that polarisation is strongly reflected there (a reststrahlen band), with a peak reflectivity that depends on the assumed damping. The permittivity has off-diagonal entries, which mix the polarisations, so these curves from its diagonal are approximate.

| cm⁻¹ | ε xx (real, imaginary) | ε yy (real, imaginary) | ε zz (real, imaginary) | Reflectivity along x, y, z (%) | Mean absorption (cm⁻¹) |
| --- | --- | --- | --- | --- | --- |
| 15 | 7.20, 0.08 | 10.83, 0.30 | 11.16, 0.40 | 20.9 28.5 29.1 | 7.58 |
| 30 | 7.10, 0.13 | 11.25, 1.10 | 11.21, 1.05 | 20.6 29.4 29.3 | 43.3 |
| 45 | 7.00, 0.07 | 9.38, 0.69 | 9.53, 0.90 | 20.4 25.9 26.2 | 51.0 |
| 60 | 7.09, 0.35 | 8.95, 1.23 | 9.04, 0.73 | 20.6 25.2 25.2 | 98.5 |
| 75 | 6.90, 0.15 | 8.58, 1.32 | 8.78, 1.01 | 20.1 24.5 24.7 | 133 |
| 90 | 7.26, 0.44 | 8.70, 0.79 | 9.23, 1.54 | 21.1 24.5 25.9 | 176 |
| 105 | 7.30, 0.36 | 8.84, 0.36 | 8.48, 0.83 | 21.2 24.7 24.0 | 118 |
| 120 | 7.39, 1.00 | 9.41, 0.56 | 9.21, 0.56 | 21.6 25.9 25.5 | 184 |
| 135 | 5.66, 0.83 | 9.84, 0.84 | 9.53, 0.50 | 17.0 26.8 26.1 | 220 |
| 150 | 6.00, 0.25 | 7.95, 3.07 | 8.35, 4.32 | 17.7 24.8 27.1 | 824 |
| 165 | 6.34, 0.15 | 8.35, 0.80 | 8.21, 0.77 | 18.6 23.7 23.4 | 210 |
| 180 | 6.40, 0.30 | 8.19, 0.62 | 8.42, 0.65 | 18.8 23.3 23.9 | 210 |
| 195 | 6.47, 0.10 | 8.48, 0.25 | 8.36, 0.85 | 19.0 23.9 23.8 | 170 |
| 210 | 6.58, 0.13 | 8.83, 0.32 | 8.49, 0.34 | 19.3 24.7 23.9 | 121 |
| 225 | 6.77, 0.12 | 8.82, 0.66 | 9.05, 0.31 | 19.8 24.7 25.1 | 176 |
| 240 | 6.86, 0.22 | 9.33, 0.65 | 9.52, 0.71 | 20.0 25.8 26.2 | 266 |
| 255 | 6.81, 0.38 | 9.65, 0.64 | 9.34, 0.89 | 19.9 26.4 25.8 | 342 |
| 270 | 6.85, 0.46 | 10.52, 1.74 | 9.94, 1.98 | 20.0 28.4 27.5 | 754 |
| 285 | 7.11, 0.48 | 9.60, 4.21 | 10.55, 3.50 | 20.7 28.9 29.6 | 1533 |
| 300 | 7.48, 0.46 | 6.09, 2.40 | 5.81, 3.39 | 21.6 20.0 21.4 | 1557 |
| 315 | 8.33, 0.77 | 6.84, 0.48 | 6.57, 0.59 | 23.7 20.0 19.4 | 446 |
| 330 | 8.29, 4.66 | 7.67, 0.41 | 7.58, 0.65 | 27.6 22.1 21.9 | 1345 |
| 345 | 3.46, 2.07 | 7.69, 0.25 | 7.55, 0.27 | 13.0 22.1 21.8 | 910 |
| 360 | 4.38, 0.95 | 8.09, 0.15 | 7.99, 0.17 | 13.1 23.0 22.8 | 422 |
| 375 | 5.18, 0.21 | 8.32, 0.11 | 8.22, 0.12 | 15.2 23.5 23.3 | 137 |
| 390 | 5.60, 0.11 | 8.55, 0.09 | 8.48, 0.10 | 16.5 24.0 23.9 | 93.5 |
| 405 | 5.85, 0.08 | 8.76, 0.10 | 8.70, 0.10 | 17.2 24.5 24.4 | 84.6 |
| 420 | 6.04, 0.07 | 8.98, 0.10 | 8.93, 0.11 | 17.8 25.0 24.9 | 87.0 |
| 435 | 6.20, 0.08 | 9.21, 0.13 | 9.16, 0.12 | 18.2 25.4 25.3 | 104 |
| 450 | 6.31, 0.08 | 9.42, 0.16 | 9.42, 0.14 | 18.5 25.9 25.9 | 125 |
| 465 | 6.49, 0.10 | 9.72, 0.23 | 9.73, 0.21 | 19.0 26.5 26.5 | 176 |
| 480 | 6.71, 0.18 | 9.96, 0.33 | 9.92, 0.37 | 19.6 26.9 26.9 | 294 |
| 495 | 6.94, 0.83 | 10.36, 0.53 | 10.38, 0.37 | 20.4 27.7 27.7 | 617 |
| 510 | 6.03, 0.40 | 10.57, 0.58 | 10.67, 0.65 | 17.8 28.1 28.3 | 577 |
| 525 | 6.38, 0.14 | 11.12, 0.73 | 11.29, 0.71 | 18.7 29.1 29.4 | 538 |
| 540 | 6.56, 0.14 | 11.72, 2.41 | 11.79, 1.91 | 19.2 30.6 30.5 | 1482 |
| 555 | 6.68, 0.12 | 10.08, 1.34 | 10.28, 2.19 | 19.5 27.4 28.2 | 1331 |
| 570 | 6.82, 0.09 | 11.14, 0.70 | 11.16, 0.82 | 19.9 29.1 29.2 | 585 |
| 585 | 6.98, 0.09 | 12.33, 0.68 | 12.49, 0.75 | 20.3 31.0 31.3 | 540 |
| 600 | 7.14, 0.10 | 13.73, 0.90 | 14.02, 0.97 | 20.7 33.1 33.5 | 679 |
| 615 | 7.31, 0.11 | 15.71, 1.40 | 16.15, 1.50 | 21.2 35.8 36.3 | 988 |
| 630 | 7.51, 0.13 | 18.97, 2.58 | 19.64, 2.77 | 21.7 39.5 40.2 | 1667 |
| 645 | 7.74, 0.16 | 25.33, 6.42 | 26.46, 6.88 | 22.2 45.6 46.4 | 3575 |
| 660 | 8.01, 0.19 | 36.01, 28.69 | 37.88, 30.76 | 22.8 57.2 58.2 | 12745 |
| 675 | 8.31, 0.24 | -20.24, 34.51 | -22.27, 36.81 | 23.5 73.4 74.5 | 31790 |
| 690 | 8.71, 0.29 | -11.17, 7.30 | -12.48, 7.82 | 24.4 74.6 76.2 | 20921 |
| 705 | 9.23, 0.39 | -4.15, 2.94 | -4.89, 3.24 | 25.5 63.3 66.2 | 13387 |
| 720 | 9.93, 0.60 | -0.41, 1.94 | -0.71, 2.48 | 26.9 25.5 29.9 | 7464 |
| 735 | 10.68, 0.99 | 0.93, 2.39 | -0.26, 3.80 | 28.4 14.8 28.7 | 7635 |
| 750 | 11.95, 1.41 | 2.06, 1.49 | 0.54, 1.45 | 30.6 7.8 10.9 | 4411 |
| 765 | 13.87, 2.30 | 2.84, 1.11 | 2.15, 0.96 | 33.7 8.2 5.6 | 3046 |
| 780 | 17.11, 6.02 | 3.93, 0.95 | 3.34, 1.01 | 39.0 11.6 9.7 | 4011 |
| 795 | 17.77, 11.08 | 4.90, 1.05 | 4.29, 1.24 | 42.8 14.9 13.3 | 5962 |
| 810 | 10.62, 28.11 | 5.62, 1.67 | 4.78, 1.83 | 55.0 17.8 15.8 | 13149 |
| 825 | -7.43, 15.12 | 6.10, 1.91 | 5.33, 2.09 | 60.9 19.3 17.7 | 14901 |
| 840 | -5.85, 7.87 | 6.89, 4.09 | 5.62, 4.28 | 58.7 24.5 23.1 | 15470 |
| 855 | -3.79, 3.37 | 4.06, 3.88 | 2.64, 3.48 | 58.2 20.1 17.8 | 14035 |
| 870 | -1.00, 1.92 | 4.14, 3.77 | 2.89, 2.46 | 34.9 19.8 13.5 | 10146 |
| 885 | 0.19, 2.25 | 3.34, 2.56 | 3.24, 1.45 | 19.1 14.5 10.5 | 7676 |
| 900 | 0.52, 1.37 | 3.70, 1.79 | 4.00, 1.01 | 10.6 12.8 11.9 | 5235 |
| 915 | 1.59, 1.30 | 4.67, 1.43 | 4.90, 1.06 | 6.1 14.8 14.9 | 4009 |
| 930 | 1.38, 1.34 | 5.70, 1.72 | 5.89, 1.67 | 6.4 18.0 18.5 | 4746 |
| 945 | 2.05, 0.86 | 5.03, 3.31 | 4.81, 3.57 | 4.9 19.8 20.1 | 6988 |
| 960 | 2.24, 1.30 | 5.04, 1.90 | 4.50, 1.84 | 7.2 16.6 15.1 | 5062 |
| 975 | 2.24, 0.81 | 6.59, 2.74 | 5.95, 2.37 | 5.3 21.7 19.7 | 5169 |
| 990 | 2.45, 0.91 | 6.47, 4.99 | 6.06, 4.24 | 6.3 25.8 23.6 | 8400 |
| 1005 | 2.44, 0.71 | 2.05, 8.19 | 2.42, 7.10 | 5.7 34.7 31.2 | 15188 |
| 1020 | 2.47, 0.41 | -0.27, 2.92 | 0.31, 2.83 | 5.3 26.0 21.0 | 10775 |
| 1035 | 2.76, 0.21 | 1.18, 1.13 | 1.30, 1.19 | 6.2 5.2 5.5 | 4432 |
| 1050 | 2.99, 0.14 | 2.11, 0.60 | 2.14, 0.59 | 7.1 4.2 4.3 | 1951 |
| 1065 | 3.16, 0.11 | 2.70, 0.38 | 2.71, 0.36 | 7.9 6.2 6.2 | 1133 |
| 1080 | 3.31, 0.09 | 3.11, 0.26 | 3.10, 0.25 | 8.4 7.7 7.7 | 767 |
| 1095 | 3.43, 0.08 | 3.42, 0.20 | 3.38, 0.18 | 8.9 8.9 8.8 | 568 |
| 1110 | 3.53, 0.07 | 3.66, 0.15 | 3.61, 0.14 | 9.3 9.8 9.6 | 446 |
| 1125 | 3.62, 0.06 | 3.85, 0.13 | 3.79, 0.12 | 9.7 10.6 10.3 | 364 |
| 1140 | 3.70, 0.05 | 4.01, 0.10 | 3.94, 0.10 | 10.0 11.2 10.9 | 305 |
| 1155 | 3.77, 0.05 | 4.15, 0.09 | 4.07, 0.08 | 10.3 11.7 11.4 | 262 |
| 1170 | 3.84, 0.04 | 4.27, 0.08 | 4.18, 0.07 | 10.5 12.1 11.8 | 228 |
| 1185 | 3.90, 0.04 | 4.37, 0.07 | 4.28, 0.06 | 10.7 12.5 12.1 | 202 |
| 1200 | 3.95, 0.03 | 4.46, 0.06 | 4.37, 0.06 | 10.9 12.8 12.5 | 180 |
| 1215 | 4.00, 0.03 | 4.55, 0.05 | 4.45, 0.05 | 11.1 13.1 12.7 | 163 |

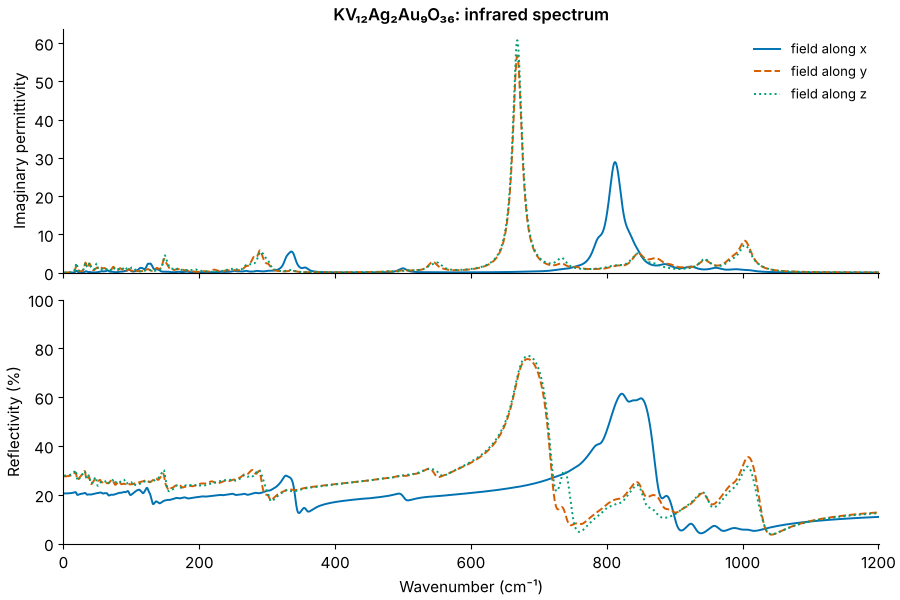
The imaginary permittivity (top) and the reflectivity at normal incidence (bottom) of polymorph S420 of KV12Ag2Au9O36, for light polarised along each Cartesian axis. Each line has an assumed width of 3 cm⁻¹ plus 2% of its frequency.

Without damping, the widest bands of negative permittivity are 860–875 cm⁻¹ along x; 670–721 cm⁻¹ along y and z.

## Error bars

The whole strength is 57869 ± 49 km/mol per formula unit. Worked out again, it changes by 48.9 with the Born charges raised by the program's estimate of their error.

The error bars are numerical, and rounded up. They leave out the functional's own error, which is usually the larger, and all effects of temperature.

## Limits

Widths are assumed. Overtones, combinations, free carriers and the shifts that a powder's grains cause are left out.
